# Raman spectra of a single crystal: CsNa5O3, polymorph S18

The nominal charges in CsNa5O3 are Cs +1, Na +1 and O -2.

The modes are from r²SCAN+rVV10, and the response to a field from r²SCAN, in our DFT code. Monoclinic S18 was relaxed again for these runs and turned tetragonal (P4/nmm): in this relaxation the structure became that of polymorph S1 (no atom is over 0.02 Å from it), so these are S1's values.

A single crystal shows a mode's Raman tensor entry by entry. With the laser polarised along i and the analyser along j, a line's area goes as the square of the entry ij, summed over a degenerate mode's partners, times (ν₀ − ν)⁴ (n + 1)/ν, as in a powder. So turning the crystal sorts the lines by symmetry. The tensors are those calculated for the Raman spectrum, in the Cartesian axes of the relaxed cell, and are printed in its log. Here z lies slightly off the fourfold axis, which gives the Eg lines small areas in xx, zz and xy.

The largest area is that of the mode at 57 cm⁻¹ (Eg) in the geometry yz, where the squared entry is 0.2761 Å⁴/amu. With that as 100, at 532 nm and 300 K, the areas are:

| cm⁻¹ | Symmetry | xx | yy | zz | yz | xz | xy |
| --- | --- | --- | --- | --- | --- | --- | --- |
| 39.3 | Eg | 0.0 | 0.0 | 0.0 | 0.4 | 0.4 | 0.0 |
| 57.0 | Eg | 1.0 | 0.0 | 1.0 | 100.0 | 99.3 | 0.2 |
| 58.0 | A1g | 4.6 | 4.6 | 9.9 | 0.0 | 0.0 | 0.0 |
| 109.2 | Eg | 0.1 | 0.0 | 0.1 | 11.6 | 11.5 | 0.0 |
| 128.7 | B1g | 0.3 | 0.3 | 0.0 | 0.0 | 0.0 | 0.0 |
| 136.3 | A1g | 3.1 | 3.1 | 10.1 | 0.0 | 0.0 | 0.0 |
| 194.1 | B1g | 1.5 | 1.5 | 0.0 | 0.0 | 0.0 | 0.0 |
| 233.9 | Eg | 0.1 | 0.0 | 0.1 | 7.6 | 7.5 | 0.0 |
| 242.3 | B1g | 15.4 | 15.5 | 0.0 | 0.0 | 0.0 | 0.0 |
| 243.7 | A1g | 4.6 | 4.6 | 8.4 | 0.0 | 0.0 | 0.0 |
| 250.2 | Eg | 0.2 | 0.0 | 0.2 | 16.2 | 16.1 | 0.0 |
| 259.5 | Eg | 0.0 | 0.0 | 0.0 | 0.7 | 0.7 | 0.0 |
| 279.9 | Eg | 0.2 | 0.0 | 0.2 | 21.7 | 21.5 | 0.1 |
| 308.6 | Eg | 0.0 | 0.0 | 0.0 | 0.0 | 0.0 | 0.0 |
| 316.4 | Eg | 0.0 | 0.0 | 0.0 | 0.6 | 0.6 | 0.0 |
| 354.3 | A1g | 11.1 | 11.1 | 9.3 | 0.0 | 0.0 | 0.0 |
| 405.9 | A1g | 4.1 | 4.1 | 1.7 | 0.0 | 0.0 | 0.0 |
| 442.8 | A1g | 0.2 | 0.2 | 1.1 | 0.0 | 0.0 | 0.0 |

The Raman tensors are static ones, which hold for a laser well below the crystal's electronic transitions. On its k-mesh, r²SCAN+rVV10 gives 2.43 eV for both the gap and the smallest direct gap. The r²SCAN run for the field gives a gap of 2.49 eV on its own mesh. HSE06 gives 3.33 eV, on the mesh of its run in a field. The laser's 2.33 eV is 0.10 eV below the smallest calculated gap, where the approach to resonance can already strengthen some lines more than others.

These gaps are only a guide to where absorption starts, since semilocal functionals tend to make gaps too small, a k-mesh can miss the band edges, and excitons are left out. The modes' frequencies and symmetries don't depend on the laser, but the strengths are those of scattering far from resonance, and a spectrum measured with this laser may have different ones.

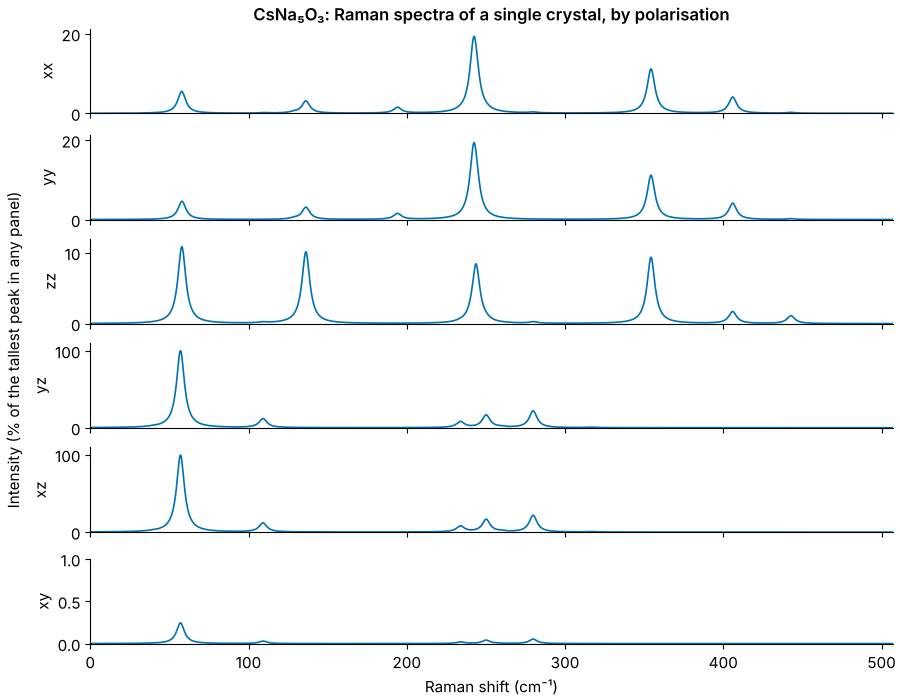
The Raman spectra of a single crystal of polymorph S18 of CsNa5O3 at 532 nm and 300 K, with resonance left out. Each panel's two letters are the Cartesian axes along which the incoming and the scattered light are polarised, and each has its own scale. Lines are drawn 6 cm⁻¹ wide.

Further known sources of error: a numerical error that none of the above covers.
